# Piezoelectricity, polarisation and second harmonics: In4TeCl16, polymorph S8

The nominal charges in In4TeCl16 are In +3, Te +4 and Cl -1.

## Strained cells

The point group 2 has no inversion centre, so a strain can polarise the crystal. The relaxed cell was strained in each of the six ways, in both senses, with the atoms held at their fractional places. Each cell gave its polarisation as a Berry phase, its stress and its forces, in r²SCAN+rVV10 in our DFT code, on a mesh of 4×3×2 k-points. Shears are engineering strains, and a positive stress is a tension. The phases are along the cell's three vectors, in cycles, and only their changes mean anything. For each cell our DFT code printed the axis, the mesh, and the electronic, ionic and total phases, and returned the stress in GPa, as xx, yy, zz, yz, xz and xy, and the forces in eV/Å:

```
strain xx +1%
b1 4×3×2 -0.00000101 172.00000000 171.99999899
b2 4×3×2 -0.50493328 181.50309091 180.99815763
b3 4×3×2 -0.00000108 164.00000000 163.99999892
stress 0.6616 0.3721 0.3452 0.0000 -0.0187 0.0000
Cl1 -0.09601 0.03689 -0.02235
Cl2 -0.10132 -0.04170 -0.02381
Cl3 0.11698 -0.00005 -0.04043
Cl4 0.09600 0.03689 0.02235
Cl5 -0.09232 -0.04035 -0.02358
Cl6 -0.08812 0.04518 -0.02333
Cl7 0.08812 0.04518 0.02333
Cl8 0.09232 -0.04035 0.02358
Cl9 0.10005 -0.08047 -0.04782
Cl10 -0.10057 0.08201 0.04736
Cl11 -0.06337 0.01895 -0.03949
Cl12 0.06423 -0.01960 0.03904
Cl13 -0.09199 -0.04079 -0.02247
Cl14 -0.08978 -0.04200 -0.02414
Cl15 0.10920 -0.00065 -0.04218
Cl16 0.09017 0.04078 0.02326
Cl17 -0.11698 -0.00005 0.04043
Cl18 -0.10684 -0.00014 0.04395
Cl19 0.09227 0.04124 0.02227
Cl20 0.10992 0.00093 -0.04088
Cl21 -0.09227 0.04124 -0.02227
Cl22 -0.10993 0.00093 0.04088
Cl23 0.10684 -0.00014 -0.04396
Cl24 0.10132 -0.04170 0.02381
Cl25 0.08978 -0.04200 0.02414
Cl26 0.09199 -0.04079 0.02247
Cl27 -0.09017 0.04078 -0.02326
Cl28 -0.10920 -0.00065 0.04218
Cl29 0.10056 0.08199 -0.04735
Cl30 0.06336 0.01894 0.03947
Cl31 -0.06424 -0.01961 -0.03906
Cl32 -0.10005 -0.08049 0.04783
In1 0.00229 0.00448 0.00119
In2 0.00172 -0.00256 -0.00046
In3 -0.00228 0.00448 -0.00119
In4 -0.00172 -0.00256 0.00046
In5 -0.00175 0.00356 -0.00048
In6 -0.00153 -0.00534 -0.00203
In7 0.00153 -0.00534 0.00203
In8 0.00176 0.00356 0.00047
Te1 0.00002 0.11709 0.00001
Te2 0.00002 -0.11778 0.00001

strain xx -1%
b1 4×3×2 -0.00000041 172.00000000 171.99999959
b2 4×3×2 -0.50488209 181.50309092 180.99820883
b3 4×3×2 -0.00000047 164.00000000 163.99999953
stress -0.6838 -0.4005 -0.3708 0.0000 0.0216 0.0000
Cl1 0.09852 -0.03839 0.02302
Cl2 0.10359 0.04384 0.02546
Cl3 -0.12070 0.00021 0.04262
Cl4 -0.09852 -0.03839 -0.02301
Cl5 0.09412 0.04318 0.02350
Cl6 0.09008 -0.04786 0.02381
Cl7 -0.09009 -0.04786 -0.02381
Cl8 -0.09412 0.04318 -0.02350
Cl9 -0.09973 0.08420 0.04880
Cl10 0.09965 -0.08574 -0.04824
Cl11 0.06417 -0.01973 0.04110
Cl12 -0.06544 0.02137 -0.03973
Cl13 0.09342 0.04294 0.02320
Cl14 0.09098 0.04421 0.02419
Cl15 -0.11195 0.00097 0.04479
Cl16 -0.09162 -0.04298 -0.02393
Cl17 0.12070 0.00020 -0.04262
Cl18 0.10999 0.00000 -0.04707
Cl19 -0.09387 -0.04311 -0.02302
Cl20 -0.11255 -0.00059 0.04405
Cl21 0.09387 -0.04311 0.02302
Cl22 0.11255 -0.00059 -0.04405
Cl23 -0.10999 0.00001 0.04707
Cl24 -0.10359 0.04384 -0.02546
Cl25 -0.09098 0.04421 -0.02419
Cl26 -0.09342 0.04294 -0.02320
Cl27 0.09162 -0.04298 0.02393
Cl28 0.11195 0.00097 -0.04479
Cl29 -0.09966 -0.08575 0.04824
Cl30 -0.06418 -0.01973 -0.04111
Cl31 0.06544 0.02137 0.03973
Cl32 0.09972 0.08420 -0.04879
In1 -0.00279 -0.00434 -0.00203
In2 -0.00218 0.00275 -0.00049
In3 0.00279 -0.00434 0.00203
In4 0.00218 0.00275 0.00049
In5 0.00188 -0.00395 0.00139
In6 0.00075 0.00371 0.00199
In7 -0.00075 0.00371 -0.00199
In8 -0.00187 -0.00395 -0.00139
Te1 0.00001 -0.11862 0.00000
Te2 0.00001 0.11724 0.00000

strain yy +1%
b1 4×3×2 -0.00000086 172.00000000 171.99999914
b2 4×3×2 -0.50490864 181.50309095 180.99818231
b3 4×3×2 -0.00000094 164.00000000 163.99999906
stress 0.3720 0.7379 0.3038 0.0000 -0.0916 0.0000
Cl1 -0.05068 0.05516 -0.00811
Cl2 -0.05078 -0.05498 -0.00823
Cl3 0.07647 -0.00187 -0.03929
Cl4 0.05068 0.05516 0.00811
Cl5 -0.05042 -0.05732 -0.00850
Cl6 -0.05117 0.06025 -0.00881
Cl7 0.05117 0.06025 0.00881
Cl8 0.05042 -0.05732 0.00850
Cl9 0.08477 -0.12576 -0.05223
Cl10 -0.08534 0.12684 0.05207
Cl11 -0.02993 0.03001 -0.00716
Cl12 0.02906 -0.02858 0.00813
Cl13 -0.05115 -0.05575 -0.00547
Cl14 -0.05093 -0.05902 -0.00584
Cl15 0.07584 -0.00223 -0.04194
Cl16 0.05076 0.05825 0.00538
Cl17 -0.07647 -0.00187 0.03929
Cl18 -0.07579 0.00210 0.04048
Cl19 0.05082 0.05656 0.00525
Cl20 0.07605 0.00066 -0.04125
Cl21 -0.05082 0.05656 -0.00525
Cl22 -0.07605 0.00066 0.04125
Cl23 0.07578 0.00210 -0.04048
Cl24 0.05078 -0.05498 0.00823
Cl25 0.05093 -0.05902 0.00584
Cl26 0.05115 -0.05575 0.00547
Cl27 -0.05076 0.05825 -0.00538
Cl28 -0.07584 -0.00224 0.04194
Cl29 0.08533 0.12682 -0.05206
Cl30 0.02992 0.03001 0.00715
Cl31 -0.02907 -0.02859 -0.00814
Cl32 -0.08477 -0.12577 0.05224
In1 -0.00150 0.06240 0.00054
In2 -0.00181 -0.06175 0.00095
In3 0.00151 0.06240 -0.00054
In4 0.00181 -0.06174 -0.00095
In5 0.00071 0.06020 -0.00084
In6 -0.00009 -0.06307 0.00067
In7 0.00009 -0.06307 -0.00067
In8 -0.00071 0.06020 0.00084
Te1 0.00002 0.17396 0.00001
Te2 0.00002 -0.17814 0.00001

strain yy -1%
b1 4×3×2 -0.00000047 172.00000000 171.99999953
b2 4×3×2 -0.50490970 181.50309095 180.99818125
b3 4×3×2 -0.00000050 164.00000000 163.99999950
stress -0.4006 -0.7877 -0.3210 0.0000 0.1061 0.0000
Cl1 0.05368 -0.05848 0.00653
Cl2 0.05301 0.05807 0.00751
Cl3 -0.08245 0.00261 0.04208
Cl4 -0.05368 -0.05848 -0.00653
Cl5 0.05307 0.06176 0.00608
Cl6 0.05437 -0.06407 0.00704
Cl7 -0.05437 -0.06407 -0.00704
Cl8 -0.05307 0.06176 -0.00608
Cl9 -0.08683 0.13092 0.05369
Cl10 0.08691 -0.13184 -0.05346
Cl11 0.03243 -0.03342 0.00624
Cl12 -0.03171 0.03270 -0.00643
Cl13 0.05363 0.05924 0.00393
Cl14 0.05330 0.06278 0.00346
Cl15 -0.08161 0.00297 0.04517
Cl16 -0.05332 -0.06202 -0.00371
Cl17 0.08245 0.00261 -0.04208
Cl18 0.08229 -0.00285 -0.04419
Cl19 -0.05344 -0.05975 -0.00365
Cl20 -0.08168 -0.00070 0.04505
Cl21 0.05344 -0.05975 0.00365
Cl22 0.08168 -0.00070 -0.04505
Cl23 -0.08229 -0.00285 0.04418
Cl24 -0.05302 0.05807 -0.00751
Cl25 -0.05330 0.06278 -0.00346
Cl26 -0.05363 0.05924 -0.00393
Cl27 0.05332 -0.06202 0.00372
Cl28 0.08161 0.00297 -0.04517
Cl29 -0.08691 -0.13185 0.05347
Cl30 -0.03243 -0.03342 -0.00624
Cl31 0.03170 0.03270 0.00642
Cl32 0.08683 0.13091 -0.05368
In1 0.00092 -0.06544 -0.00120
In2 0.00137 0.06544 -0.00187
In3 -0.00092 -0.06544 0.00120
In4 -0.00137 0.06544 0.00187
In5 -0.00055 -0.06372 0.00176
In6 -0.00045 0.06457 -0.00099
In7 0.00045 0.06457 0.00100
In8 0.00055 -0.06372 -0.00176
Te1 0.00001 -0.17458 0.00000
Te2 0.00001 0.17708 0.00000

strain zz +1%
b1 4×3×2 0.00000017 172.00000000 172.00000017
b2 4×3×2 -0.50492642 181.50309091 180.99816450
b3 4×3×2 0.00000012 164.00000000 164.00000012
stress 0.3458 0.3031 0.7823 0.0000 0.0941 0.0000
Cl1 -0.06487 0.03070 -0.05224
Cl2 -0.06422 -0.02879 -0.05289
Cl3 0.04240 -0.00018 -0.04388
Cl4 0.06487 0.03070 0.05224
Cl5 -0.06410 -0.02993 -0.05290
Cl6 -0.06500 0.02953 -0.05621
Cl7 0.06500 0.02953 0.05621
Cl8 0.06410 -0.02993 0.05290
Cl9 0.03471 -0.04145 -0.04078
Cl10 -0.03628 0.04206 0.04078
Cl11 -0.07244 0.01455 -0.10476
Cl12 0.07128 -0.01347 0.10387
Cl13 -0.06366 -0.02922 -0.05547
Cl14 -0.06275 -0.02932 -0.05617
Cl15 0.04322 -0.00070 -0.04410
Cl16 0.06337 0.02869 0.05721
Cl17 -0.04240 -0.00018 0.04388
Cl18 -0.04104 0.00098 0.04652
Cl19 0.06367 0.02913 0.05633
Cl20 0.04328 0.00108 -0.04397
Cl21 -0.06367 0.02913 -0.05633
Cl22 -0.04328 0.00108 0.04397
Cl23 0.04104 0.00098 -0.04652
Cl24 0.06422 -0.02879 0.05288
Cl25 0.06275 -0.02932 0.05617
Cl26 0.06366 -0.02922 0.05547
Cl27 -0.06337 0.02869 -0.05721
Cl28 -0.04322 -0.00070 0.04410
Cl29 0.03628 0.04206 -0.04078
Cl30 0.07244 0.01455 0.10476
Cl31 -0.07127 -0.01346 -0.10386
Cl32 -0.03471 -0.04145 0.04078
In1 -0.00155 -0.06771 -0.00296
In2 0.00021 0.06479 -0.00158
In3 0.00155 -0.06771 0.00296
In4 -0.00021 0.06479 0.00158
In5 -0.00027 -0.06604 0.00016
In6 -0.00090 0.06640 0.00261
In7 0.00090 0.06640 -0.00261
In8 0.00027 -0.06604 -0.00016
Te1 0.00000 0.01530 0.00000
Te2 0.00000 -0.01751 0.00000

strain zz -1%
b1 4×3×2 0.00000075 172.00000000 172.00000075
b2 4×3×2 -0.50488909 181.50309091 180.99820183
b3 4×3×2 0.00000076 164.00000000 164.00000076
stress -0.3704 -0.3218 -0.8433 0.0000 -0.1200 0.0000
Cl1 0.07037 -0.03110 0.05979
Cl2 0.06894 0.02902 0.06104
Cl3 -0.04316 0.00046 0.04471
Cl4 -0.07037 -0.03110 -0.05979
Cl5 0.06916 0.03110 0.05966
Cl6 0.07064 -0.03007 0.06414
Cl7 -0.07064 -0.03007 -0.06415
Cl8 -0.06916 0.03110 -0.05966
Cl9 -0.03198 0.04280 0.03979
Cl10 0.03298 -0.04322 -0.03969
Cl11 0.07958 -0.01462 0.11376
Cl12 -0.07862 0.01439 -0.11200
Cl13 0.06862 0.02982 0.06311
Cl14 0.06751 0.02987 0.06320
Cl15 -0.04376 0.00104 0.04511
Cl16 -0.06842 -0.02921 -0.06497
Cl17 0.04316 0.00046 -0.04471
Cl18 0.04211 -0.00122 -0.04809
Cl19 -0.06877 -0.02945 -0.06399
Cl20 -0.04363 -0.00077 0.04563
Cl21 0.06878 -0.02945 0.06399
Cl22 0.04363 -0.00077 -0.04563
Cl23 -0.04211 -0.00121 0.04809
Cl24 -0.06894 0.02902 -0.06104
Cl25 -0.06751 0.02987 -0.06320
Cl26 -0.06862 0.02982 -0.06311
Cl27 0.06842 -0.02921 0.06497
Cl28 0.04376 0.00104 -0.04511
Cl29 -0.03297 -0.04320 0.03969
Cl30 -0.07957 -0.01462 -0.11374
Cl31 0.07863 0.01440 0.11202
Cl32 0.03199 0.04281 -0.03980
In1 0.00114 0.07067 0.00267
In2 -0.00068 -0.06724 0.00090
In3 -0.00114 0.07067 -0.00267
In4 0.00068 -0.06724 -0.00090
In5 0.00033 0.06835 0.00064
In6 -0.00005 -0.07073 -0.00345
In7 0.00005 -0.07073 0.00345
In8 -0.00034 0.06835 -0.00064
Te1 -0.00001 -0.01050 -0.00001
Te2 -0.00001 0.01064 -0.00001

strain yz +2%
b1 4×3×2 0.00006137 172.00000000 172.00006137
b2 4×3×2 -0.50493747 181.50309092 180.99815345
b3 4×3×2 -0.00005976 164.00000000 163.99994024
stress -0.0089 -0.0097 -0.0156 0.4426 0.0047 -0.2014
Cl1 -0.02441 0.00655 0.02485
Cl2 0.02284 0.00464 -0.02456
Cl3 -0.00210 -0.05069 0.00152
Cl4 -0.02745 -0.00864 0.02450
Cl5 0.02639 0.00725 -0.02509
Cl6 -0.02046 0.00267 0.02532
Cl7 -0.02343 -0.00506 0.02546
Cl8 0.02375 -0.00414 -0.02442
Cl9 0.07980 -0.10518 -0.09008
Cl10 -0.08062 0.10591 0.09201
Cl11 -0.02343 -0.00820 -0.01033
Cl12 0.02467 0.00775 0.01222
Cl13 0.02338 0.01095 -0.02633
Cl14 0.02124 0.01011 -0.02544
Cl15 -0.00196 -0.05631 0.00165
Cl16 -0.02362 -0.01136 0.02573
Cl17 0.00170 0.05122 -0.00187
Cl18 0.00257 0.04871 -0.00203
Cl19 -0.02264 -0.00989 0.02500
Cl20 -0.00023 -0.05554 0.00183
Cl21 -0.02030 0.00797 0.02525
Cl22 0.00300 0.05569 -0.00248
Cl23 -0.00202 -0.04911 0.00205
Cl24 0.02069 -0.00296 -0.02569
Cl25 0.01919 -0.00775 -0.02458
Cl26 0.02114 -0.00881 -0.02655
Cl27 -0.02131 0.00910 0.02566
Cl28 0.00152 0.05679 -0.00202
Cl29 -0.08338 -0.11215 0.09348
Cl30 -0.02542 0.00602 -0.01043
Cl31 0.02697 -0.00479 0.01171
Cl32 0.08324 0.11166 -0.09196
In1 0.01494 -0.00117 -0.12389
In2 -0.00733 0.00250 0.12380
In3 0.01544 0.00328 -0.12307
In4 -0.00692 -0.00372 0.12478
In5 0.00991 0.00246 -0.12249
In6 -0.01796 -0.00261 0.12234
In7 -0.01720 -0.00104 0.12243
In8 0.00997 -0.00105 -0.12357
Te1 -0.14693 -0.00165 0.03203
Te2 0.14675 0.00060 -0.03672

strain yz -2%
b1 4×3×2 -0.00006158 172.00000000 171.99993842
b2 4×3×2 -0.50487792 181.50309095 180.99821303
b3 4×3×2 0.00005941 164.00000000 164.00005941
stress -0.0089 -0.0097 -0.0156 -0.4426 0.0047 0.2014
Cl1 0.02745 -0.00864 -0.02450
Cl2 -0.02069 -0.00296 0.02570
Cl3 -0.00170 0.05122 0.00187
Cl4 0.02441 0.00655 -0.02485
Cl5 -0.02375 -0.00414 0.02442
Cl6 0.02343 -0.00506 -0.02546
Cl7 0.02046 0.00267 -0.02532
Cl8 -0.02639 0.00725 0.02508
Cl9 -0.08324 0.11166 0.09196
Cl10 0.08338 -0.11214 -0.09348
Cl11 0.02541 0.00602 0.01043
Cl12 -0.02697 -0.00478 -0.01171
Cl13 -0.02114 -0.00881 0.02655
Cl14 -0.01919 -0.00775 0.02458
Cl15 -0.00152 0.05679 0.00202
Cl16 0.02131 0.00910 -0.02566
Cl17 0.00210 -0.05069 -0.00151
Cl18 0.00202 -0.04911 -0.00205
Cl19 0.02030 0.00797 -0.02525
Cl20 -0.00300 0.05569 0.00248
Cl21 0.02264 -0.00989 -0.02500
Cl22 0.00023 -0.05554 -0.00183
Cl23 -0.00257 0.04871 0.00203
Cl24 -0.02284 0.00463 0.02456
Cl25 -0.02124 0.01011 0.02544
Cl26 -0.02338 0.01094 0.02633
Cl27 0.02362 -0.01136 -0.02573
Cl28 0.00196 -0.05631 -0.00165
Cl29 0.08062 0.10591 -0.09200
Cl30 0.02343 -0.00820 0.01033
Cl31 -0.02467 0.00775 -0.01222
Cl32 -0.07980 -0.10518 0.09008
In1 -0.01545 0.00328 0.12307
In2 0.00692 -0.00373 -0.12478
In3 -0.01494 -0.00116 0.12388
In4 0.00733 0.00249 -0.12380
In5 -0.00997 -0.00105 0.12357
In6 0.01720 -0.00104 -0.12243
In7 0.01796 -0.00261 -0.12234
In8 -0.00991 0.00246 0.12249
Te1 0.14694 -0.00165 -0.03203
Te2 -0.14675 0.00060 0.03672

strain xz +2%
b1 4×3×2 0.00000036 172.00000000 172.00000036
b2 4×3×2 -0.50500013 181.50309092 180.99809079
b3 4×3×2 0.00000028 164.00000000 164.00000028
stress -0.0640 -0.2115 0.1887 0.0000 0.5225 0.0000
Cl1 -0.02942 -0.00860 -0.08152
Cl2 -0.03318 0.01230 -0.08320
Cl3 -0.07593 -0.00211 0.06476
Cl4 0.02942 -0.00860 0.08152
Cl5 -0.03351 0.01014 -0.08300
Cl6 -0.03387 -0.01306 -0.08469
Cl7 0.03387 -0.01306 0.08469
Cl8 0.03351 0.01014 0.08300
Cl9 -0.10558 0.09268 0.07699
Cl10 0.10373 -0.09275 -0.07722
Cl11 -0.08188 0.00398 -0.12583
Cl12 0.07821 -0.00350 0.12366
Cl13 -0.03262 0.00975 -0.07990
Cl14 -0.03514 0.00823 -0.07793
Cl15 -0.08190 0.00026 0.06505
Cl16 0.03407 -0.01001 0.08005
Cl17 0.07593 -0.00211 -0.06476
Cl18 0.08176 0.00283 -0.06117
Cl19 0.03098 -0.00987 0.08062
Cl20 -0.07879 0.00266 0.06320
Cl21 -0.03098 -0.00987 -0.08062
Cl22 0.07879 0.00266 -0.06320
Cl23 -0.08176 0.00283 0.06117
Cl24 0.03319 0.01230 0.08320
Cl25 0.03514 0.00823 0.07793
Cl26 0.03262 0.00975 0.07990
Cl27 -0.03407 -0.01001 -0.08005
Cl28 0.08190 0.00026 -0.06505
Cl29 -0.10373 -0.09274 0.07722
Cl30 0.08188 0.00399 0.12583
Cl31 -0.07821 -0.00350 -0.12365
Cl32 0.10559 0.09269 -0.07699
In1 0.00010 -0.04486 -0.00387
In2 0.00078 0.04430 -0.00135
In3 -0.00010 -0.04486 0.00387
In4 -0.00078 0.04430 0.00135
In5 0.00016 -0.04452 0.00178
In6 -0.00218 0.04296 0.00141
In7 0.00218 0.04296 -0.00141
In8 -0.00016 -0.04452 -0.00178
Te1 -0.00001 -0.16132 0.00000
Te2 -0.00001 0.15968 0.00000

strain xz -2%
b1 4×3×2 0.00000099 172.00000000 172.00000099
b2 4×3×2 -0.50482083 181.50309093 180.99827011
b3 4×3×2 0.00000105 164.00000000 164.00000105
stress 0.0165 0.1835 -0.2396 0.0000 -0.5388 0.0000
Cl1 0.04003 0.00624 0.08630
Cl2 0.04352 -0.00995 0.08950
Cl3 0.06936 0.00235 -0.06376
Cl4 -0.04003 0.00624 -0.08630
Cl5 0.04335 -0.00666 0.08701
Cl6 0.04392 0.01015 0.08932
Cl7 -0.04392 0.01015 -0.08932
Cl8 -0.04334 -0.00666 -0.08701
Cl9 0.10230 -0.08670 -0.07549
Cl10 -0.10103 0.08684 0.07587
Cl11 0.09252 -0.00547 0.13830
Cl12 -0.08868 0.00583 -0.13513
Cl13 0.04186 -0.00717 0.08570
Cl14 0.04387 -0.00559 0.08298
Cl15 0.07586 0.00005 -0.06365
Cl16 -0.04310 0.00742 -0.08573
Cl17 -0.06936 0.00235 0.06376
Cl18 -0.07567 -0.00312 0.05815
Cl19 -0.04036 0.00770 -0.08649
Cl20 0.07316 -0.00240 -0.06146
Cl21 0.04037 0.00770 0.08649
Cl22 -0.07315 -0.00240 0.06146
Cl23 0.07567 -0.00311 -0.05814
Cl24 -0.04352 -0.00995 -0.08950
Cl25 -0.04386 -0.00559 -0.08298
Cl26 -0.04186 -0.00717 -0.08570
Cl27 0.04310 0.00742 0.08573
Cl28 -0.07586 0.00004 0.06365
Cl29 0.10104 0.08686 -0.07588
Cl30 -0.09251 -0.00546 -0.13828
Cl31 0.08869 0.00584 0.13515
Cl32 -0.10230 -0.08668 0.07548
In1 -0.00076 0.04875 0.00298
In2 -0.00160 -0.04741 0.00032
In3 0.00076 0.04875 -0.00298
In4 0.00160 -0.04741 -0.00032
In5 0.00018 0.04738 -0.00092
In6 0.00175 -0.04817 -0.00138
In7 -0.00175 -0.04817 0.00138
In8 -0.00018 0.04738 0.00092
Te1 -0.00002 0.15622 -0.00001
Te2 -0.00002 -0.15643 -0.00001

strain xy +2%
b1 4×3×2 -0.00027962 172.00000000 171.99972038
b2 4×3×2 -0.50487779 181.50309092 180.99821313
b3 4×3×2 0.00005832 164.00000000 164.00005832
stress -0.0294 -0.0308 -0.0162 -0.2018 0.0074 0.5889
Cl1 0.07552 -0.07915 -0.00417
Cl2 -0.06958 -0.07194 0.00942
Cl3 -0.00928 0.10143 0.00192
Cl4 0.06612 0.07435 -0.00424
Cl5 -0.07309 -0.07057 0.00400
Cl6 0.08612 -0.07945 -0.00901
Cl7 0.07696 0.07304 -0.00913
Cl8 -0.08144 0.07657 0.00454
Cl9 -0.17284 0.17923 0.08054
Cl10 0.17794 -0.18187 -0.08199
Cl11 0.03963 -0.05334 -0.00305
Cl12 -0.04382 0.05441 0.00258
Cl13 -0.07081 -0.07406 0.00457
Cl14 -0.07180 -0.07139 0.00024
Cl15 -0.00762 0.09711 0.00279
Cl16 0.07040 0.07206 -0.00348
Cl17 0.00538 -0.10095 -0.00277
Cl18 0.00860 -0.09628 -0.00206
Cl19 0.07031 0.07105 -0.00287
Cl20 -0.00593 0.09592 0.00514
Cl21 0.07903 -0.07626 -0.00394
Cl22 0.00754 -0.09583 -0.00110
Cl23 -0.00583 0.09594 0.00304
Cl24 -0.07852 0.07745 0.00881
Cl25 -0.08001 0.07702 0.00197
Cl26 -0.07960 0.07952 0.00561
Cl27 0.07902 -0.07739 -0.00451
Cl28 0.00622 -0.09641 -0.00289
Cl29 0.16672 0.16545 -0.07403
Cl30 0.03552 0.04901 -0.00178
Cl31 -0.03912 -0.04930 0.00058
Cl32 -0.16096 -0.16289 0.07244
In1 -0.00745 0.00107 0.07068
In2 0.00076 -0.00183 -0.07149
In3 -0.00688 -0.00489 0.07173
In4 0.00111 0.00543 -0.07041
In5 -0.00291 -0.00477 0.07342
In6 0.00958 0.00004 -0.07428
In7 0.01029 0.00231 -0.07385
In8 -0.00348 0.00106 0.07240
Te1 0.27507 -0.00883 -0.08702
Te2 -0.27686 0.00795 0.09163

strain xy -2%
b1 4×3×2 0.00027952 172.00000000 172.00027952
b2 4×3×2 -0.50493623 181.50309095 180.99815472
b3 4×3×2 -0.00005853 164.00000000 163.99994147
stress -0.0294 -0.0308 -0.0162 0.2018 0.0074 -0.5889
Cl1 -0.06612 0.07435 0.00424
Cl2 0.07852 0.07745 -0.00881
Cl3 -0.00538 -0.10095 0.00277
Cl4 -0.07552 -0.07915 0.00417
Cl5 0.08144 0.07657 -0.00454
Cl6 -0.07696 0.07304 0.00913
Cl7 -0.08612 -0.07945 0.00901
Cl8 0.07309 -0.07057 -0.00400
Cl9 0.16096 -0.16288 -0.07244
Cl10 -0.16672 0.16545 0.07403
Cl11 -0.03552 0.04901 0.00178
Cl12 0.03912 -0.04930 -0.00058
Cl13 0.07960 0.07952 -0.00561
Cl14 0.08001 0.07702 -0.00197
Cl15 -0.00622 -0.09641 0.00289
Cl16 -0.07902 -0.07739 0.00451
Cl17 0.00928 0.10143 -0.00192
Cl18 0.00582 0.09594 -0.00304
Cl19 -0.07903 -0.07626 0.00394
Cl20 -0.00754 -0.09583 0.00110
Cl21 -0.07031 0.07105 0.00287
Cl22 0.00593 0.09592 -0.00514
Cl23 -0.00860 -0.09628 0.00206
Cl24 0.06958 -0.07194 -0.00942
Cl25 0.07180 -0.07139 -0.00024
Cl26 0.07081 -0.07406 -0.00457
Cl27 -0.07039 0.07206 0.00348
Cl28 0.00762 0.09711 -0.00279
Cl29 -0.17794 -0.18187 0.08199
Cl30 -0.03963 -0.05334 0.00305
Cl31 0.04381 0.05441 -0.00258
Cl32 0.17284 0.17923 -0.08054
In1 0.00688 -0.00489 -0.07173
In2 -0.00111 0.00543 0.07041
In3 0.00745 0.00107 -0.07069
In4 -0.00076 -0.00182 0.07149
In5 0.00348 0.00106 -0.07240
In6 -0.01028 0.00231 0.07386
In7 -0.00957 0.00004 0.07428
In8 0.00291 -0.00477 -0.07343
Te1 -0.27507 -0.00884 0.08702
Te2 0.27686 0.00795 -0.09163
```

A change of one cycle is a polarisation of one electron's charge times that vector over the volume. For the strain xy the phases change by -0.00056, 0.00006, 0.00012 over 4%. Multiplying by the unstrained vectors, dividing by 1261.20 Å³ and by the strain, and taking 1 e/Å² as 16.022 C/m² gives -0.001, 0.000, 0.001 C/m² along x, y and z. Here and below a 3×6 matrix has the polarisation along x, y and z as rows and the strains xx, yy, zz, yz, xz and xy as columns. With the atoms held, and averaged over the symmetry, the piezoelectric tensor e in C/m² is:

```
 0.000   0.000   0.000   0.001   0.000  -0.001
 0.000   0.000   0.000   0.000   0.001   0.000
 0.000   0.000   0.000   0.000   0.000   0.001
```

Real atoms don't stay put. The strain's forces on them, Λ, shift them by Φ⁻¹Λ, where Φ is the force constants, and the Born charges turn those shifts into a polarisation. The shifts, in Å for a strain of 1, are the following for one atom of each site, along x, y and z:

| Site | xx | yy | zz | yz | xz | xy |
| --- | --- | --- | --- | --- | --- | --- |
| Cl1 | -2.61 -0.53 0.59 | -0.29 1.41 -0.97 | -0.54 0.53 -0.91 | -0.48 -1.39 0.56 | 0.22 0.29 -2.24 | -0.68 -2.90 0.17 |
| Cl2 | -2.77 -0.40 0.36 | -0.38 -1.64 -1.01 | -0.59 -0.49 -1.00 | 0.30 -1.40 -0.64 | -0.14 0.35 -2.32 | -0.77 -2.50 0.39 |
| Cl3 | 2.66 -0.77 0.05 | 0.93 -0.08 0.42 | 0.52 0.23 -2.08 | -0.02 0.33 -0.01 | 0.15 0.13 2.56 | 0.06 3.15 -0.03 |
| Cl5 | -1.44 -0.79 -0.33 | -0.53 -1.59 -0.87 | -0.85 -0.15 -0.17 | 0.29 -1.22 -0.61 | -0.03 0.09 -1.97 | 0.28 -2.67 -0.18 |
| Cl6 | -1.06 0.45 -0.56 | -0.37 1.52 -0.97 | -0.94 0.11 -0.25 | -0.21 -1.30 0.56 | -0.09 -0.16 -2.09 | 0.92 -2.23 -0.44 |
| Cl9 | 1.19 0.58 -0.05 | 0.08 -2.54 0.15 | -0.23 -1.52 -0.96 | 0.58 0.04 -2.08 | -0.43 0.05 0.74 | -1.89 0.40 -0.05 |
| Cl10 | -1.23 1.85 -0.06 | -0.09 3.18 -0.06 | 0.19 1.41 0.89 | -0.19 0.36 2.27 | 0.43 -0.61 -0.74 | 2.37 -0.40 0.10 |
| Cl11 | -0.53 1.47 -0.46 | 0.21 1.48 -0.14 | -0.20 -0.13 -1.80 | -0.27 -0.44 0.87 | -0.50 -0.39 -0.99 | 0.87 -0.01 0.22 |
| Cl12 | 0.55 0.86 0.42 | -0.41 -0.89 0.24 | 0.27 0.02 1.77 | 0.15 0.60 -0.55 | 0.39 -0.23 1.02 | -0.53 -0.23 -0.02 |
| Cl13 | -0.83 -0.35 0.26 | 0.01 -1.52 0.72 | 0.00 -0.40 -2.06 | 0.32 0.57 -0.63 | -0.09 0.23 -0.42 | 0.19 0.20 -0.10 |
| Cl14 | 0.37 -0.96 -0.49 | -0.03 -1.64 0.73 | -0.25 -0.19 -1.34 | 0.25 0.51 -0.65 | 0.03 0.01 -0.16 | -0.58 0.09 0.23 |
| Cl15 | 0.52 -0.79 -0.23 | 0.36 -0.13 -1.33 | -0.12 0.21 -1.00 | -0.06 -1.62 -0.10 | 0.06 0.13 0.48 | -0.17 -0.32 -0.06 |
| Cl16 | -0.29 -0.11 0.52 | 0.05 1.39 -0.74 | 0.33 0.12 1.39 | -0.39 -0.53 0.56 | 0.20 -0.16 0.20 | -0.40 -0.04 0.06 |
| Cl18 | -1.81 0.07 0.61 | -0.86 -0.07 -0.37 | -0.22 -0.20 2.34 | -0.02 -0.23 -0.07 | 0.52 0.06 -1.82 | -0.19 -2.45 -0.06 |
| Cl19 | 0.78 -0.23 -0.38 | -0.02 1.34 -0.77 | -0.05 0.58 2.05 | -0.23 -0.56 0.56 | -0.08 0.18 0.34 | 0.51 -0.22 -0.27 |
| Cl20 | 0.45 0.04 -0.03 | 0.35 -0.10 -1.35 | -0.23 -0.16 -1.04 | 0.04 -1.54 0.01 | -0.26 0.03 0.38 | 0.03 0.38 0.07 |
| In1 | -1.41 -0.49 0.33 | -0.17 0.59 -0.84 | -0.30 -0.67 0.23 | -0.02 -0.92 -0.73 | -0.10 0.14 -1.07 | -0.40 -1.37 0.18 |
| In2 | -1.16 -0.41 0.38 | -0.19 -0.83 -0.80 | -0.18 0.70 0.28 | -0.13 -0.92 0.64 | 0.17 0.04 -0.97 | -0.57 -1.41 0.07 |
| In5 | -0.33 -0.36 -0.23 | -0.23 0.60 -0.82 | -0.30 -0.67 0.88 | 0.09 -0.94 -0.74 | 0.15 0.12 -0.82 | 0.29 -1.40 -0.14 |
| In6 | -0.60 -0.33 -0.26 | -0.33 -0.82 -0.82 | -0.40 0.72 0.87 | 0.00 -0.92 0.67 | -0.14 0.01 -0.89 | 0.42 -1.40 -0.21 |
| Te1 | 0.00 0.79 0.00 | 0.00 -0.96 0.00 | 0.00 -1.33 0.00 | 0.22 0.00 -0.94 | 0.00 -0.01 0.00 | -0.56 0.00 0.17 |
| Te2 | 0.00 1.62 0.00 | 0.00 1.63 0.00 | 0.00 1.21 0.00 | -0.24 0.00 1.14 | 0.00 -0.56 0.00 | 1.06 0.00 -0.02 |

They add this to e, in C/m²:

```
 0.000   0.000   0.000   0.000   0.000   0.002
-0.008  -0.006   0.001   0.000  -0.006   0.000
 0.000   0.000   0.000  -0.008   0.000   0.002
```

So the whole tensor is:

```
 0.000   0.000   0.000   0.001   0.000   0.001
-0.007  -0.006   0.001   0.000  -0.005   0.000
 0.000   0.000   0.000  -0.009   0.000   0.003
```

Its largest entry has a size of 0.01 ± 0.01 C/m². None of the tests changes it in these digits.

The same shifts lower the elastic constants by ΛᵀΦ⁻¹Λ/V, from a mean of 74.9 GPa for C₁₁, C₂₂ and C₃₃ with the atoms held to 25.7. At zero field, in GPa, they are:

```
15.8   2.7   3.5   0.0   0.7   0.0
 2.7  29.4  12.0   0.0  -0.9   0.0
 3.5  12.0  32.0   0.0  -0.9   0.0
 0.0   0.0   0.0   8.3   0.0  -0.6
 0.7  -0.9  -0.9   0.0   4.1   0.0
 0.0   0.0   0.0  -0.6   0.0   2.9
```

The response to a stress is d = e C⁻¹, in pC/N:

```
 0.00   0.00   0.00   0.09   0.00   0.37
-0.41  -0.27   0.16   0.00  -1.26   0.00
 0.00   0.00   0.00  -0.99   0.00   0.83
```

Over all directions, the largest longitudinal coefficient, the charge on two faces for a force across them, is 0.4 ± 0.1 pC/N, along (-0.15, -0.70, -0.70). Worked out again, it changes by 0.01 with the Born charges raised by the program's estimate of their error. The strained cells' mesh, cutoff and step weren't tested, and aren't in these error bars. In Kelvin's form, which doubles the shear constants, the lowest eigenvalue of the elastic constants is 5.7 GPa.

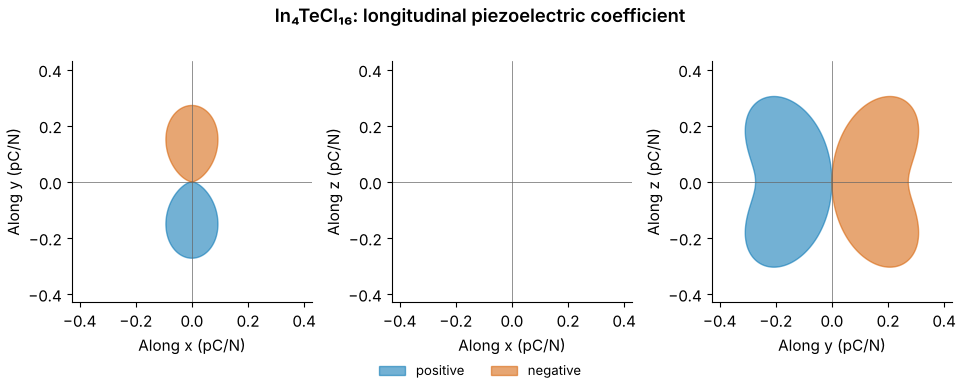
The longitudinal piezoelectric coefficient of polymorph S8 of In4TeCl16 in the three Cartesian planes. The distance from the centre is its size along that direction, and the colour its sign. A plane that looks empty has almost none.

## Polarisation

The point group 2 is polar. A polarisation has a meaning only against a non-polar reference, and the nearest centrosymmetric arrangement that was found in this cell needs an atom to move by 2.19 Å, so none is given.

## Second harmonics

Third-order perturbation theory in r²SCAN gives the electrons' static second-order susceptibility, half of which is the second-harmonic tensor. In pm/V, with the harmonic's polarisation as rows and the pump's pairs xx, yy, zz, yz, xz and xy as columns, it returned the susceptibility:

```
 0.0000   0.0000   0.0000  -0.0640   0.0000   0.0413
 0.0413   0.1464   0.1040   0.0000  -0.0640   0.0000
 0.0000   0.0000   0.0000   0.1040   0.0000  -0.0640
```

Halved and averaged over the symmetry, that is:

```
 0.000   0.000   0.000  -0.032   0.000   0.021
 0.021   0.073   0.052   0.000  -0.032   0.000
 0.000   0.000   0.000   0.052   0.000  -0.032
```

The largest static second-harmonic coefficient is d₂₂ = 0.073 ± 0.003 pm/V, and the root mean square for a powder is 0.0617. That error bar is the program's own bound. These are the limits at long wavelength. The indices' dispersion, which decides whether the phases can be matched, isn't included.

The error bars are numerical, and rounded up. They leave out the functional's own error, which is usually the larger, and all effects of temperature.

These are this log's own runs. The modes and the unstrained crystal's tensors are from those of the earlier logs, whose wall times name their builds.

```
Our DFT code, r²SCAN+rVV10, the stress and forces of a strained cell: 42 atoms (C2 at rest), 4×3×2 k-points, 500 eV, 20 s (median of 12 runs) on one NVIDIA H100 GPU
```

## Limits

All values are at 0 K, for a single domain.
